# The vibrations of Ba5Mg4Br18

The nominal charges in Ba5Mg4Br18 are Ba +2, Mg +2 and Br -1. These are the harmonic vibrations of its low states, in a learned interatomic potential.

## S1, at 0.0 meV/atom

Harmonic phonons, in a supercell of 54 atoms: the mean frequency is 3.38 THz and the highest 8.85 THz.
This small supercell only interpolates most wave vectors, so imaginary modes in it are weak evidence of instability. They came out at q = (0, 0.5, 0.5), 0.61i THz; q = (0, 0.5, 0), 0.60i THz.
On the mesh, 0.3% of the modes came out below 0.3i THz. Imaginary modes count as real in what follows.
The zero-point energy is 21.0 meV/atom. The vibrational free energy is -61.0 meV/atom at 300 K and -441.9 at 900 K, with entropies of 5.46 and 8.71 k per atom.

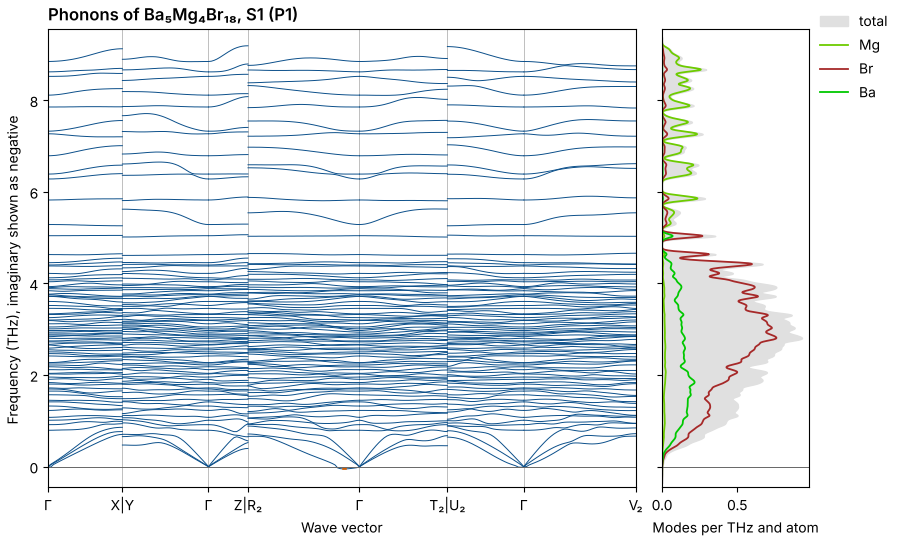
The phonon dispersion of S1, the lowest state, and its density of states by element, from finite displacements in a supercell of 432 atoms in the learned potential, with no splitting of longitudinal and transverse optical modes at Γ. No branch is imaginary by more than 0.1i THz. The search's smaller supercell had given 0.61i THz at q = (0, 0.5, 0.5), which this one doesn't bear out. The top tenth of the frequency range, which ends near 9.2 THz, is 88% Mg by kinetic energy, and the lowest 15% of the modes are 63% Br and 34% Ba.

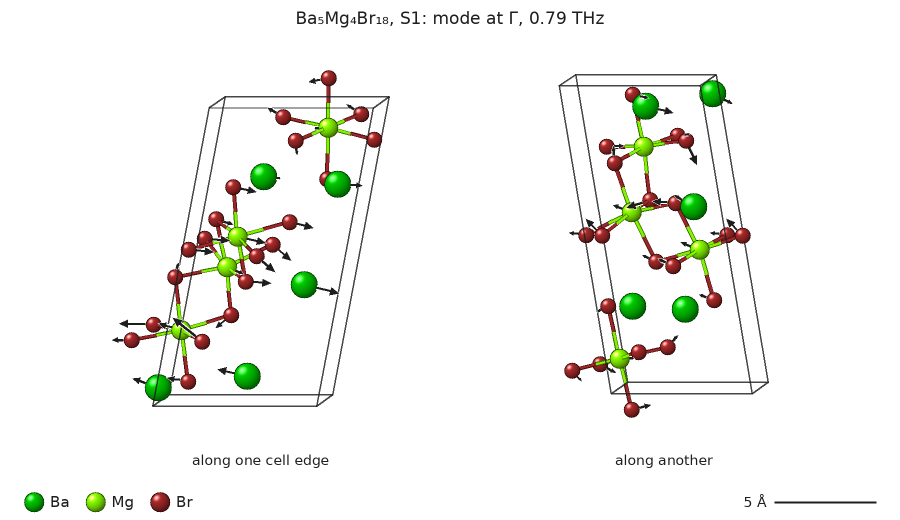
The lowest optical mode at Γ, in S1: 0.79 THz (26 cm⁻¹). By kinetic energy it is 65% Br and 32% Ba. The arrows give the atoms' displacements, much enlarged and seen along two edges of the cell. Those under 15% of the largest are left out.

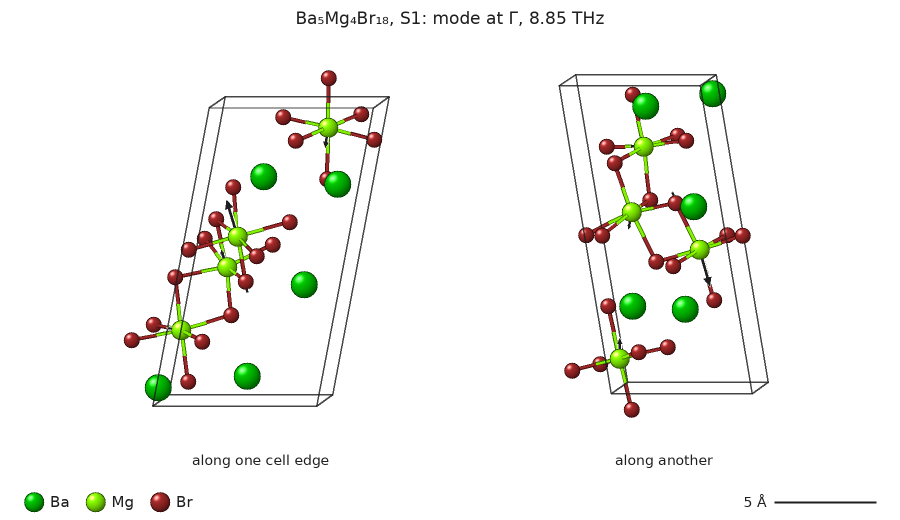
The highest mode at Γ, in S1: 8.85 THz (295 cm⁻¹). By kinetic energy it is 88% Mg and 11% Br. The arrows give the atoms' displacements, much enlarged and seen along two edges of the cell. Those under 15% of the largest are left out.

## S2, at +1.2 meV/atom

Harmonic phonons, in a supercell of 108 atoms: the mean frequency is 3.40 THz and the highest 9.21 THz.
This small supercell only interpolates most wave vectors, so imaginary modes in it are weak evidence of instability. They came out at q = (0, 0.5, 0), 0.74i THz (its cell is too large to follow); q = (0, 0.5, 0.5), 0.73i THz (its cell is too large to follow); q = (0.5, 0, 0.5), 0.48i THz (its cell is too large to follow); q = (0.5, 0, 0), 0.44i THz (its cell is too large to follow).
On the mesh, 0.4% of the modes came out below 0.3i THz. Imaginary modes count as real in what follows.
The zero-point energy is 21.1 meV/atom. The vibrational free energy is -59.9 meV/atom at 300 K and -438.8 at 900 K, with entropies of 5.42 and 8.67 k per atom.

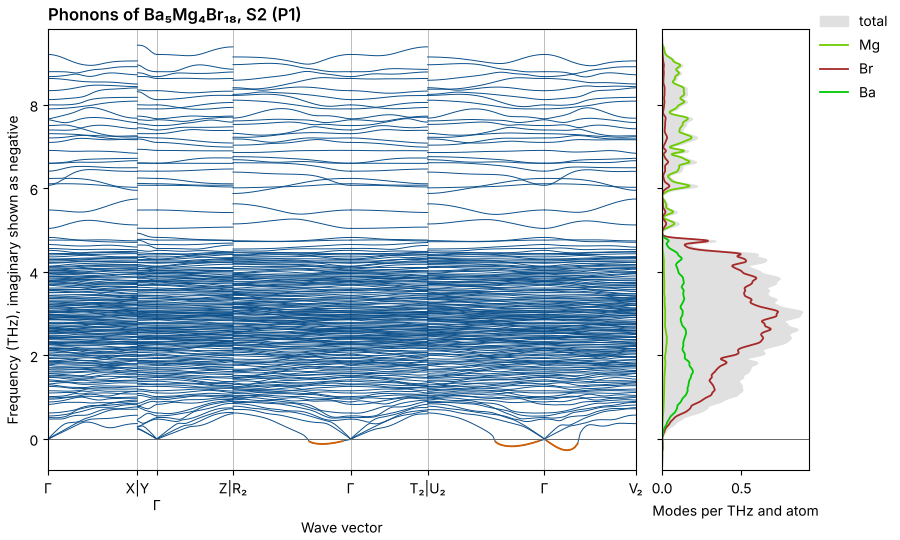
The phonon dispersion of S2, at +1.2 meV/atom, and its density of states by element, from finite displacements in a supercell of 864 atoms in the learned potential, with no splitting of longitudinal and transverse optical modes at Γ. A branch dips to 0.27i THz, but only where it is interpolated: at the wave vectors that the supercell holds, none is imaginary. The search's smaller supercell had given 0.74i THz at q = (0, 0.5, 0), which this one doesn't bear out. The top tenth of the frequency range, which ends near 9.4 THz, is 90% Mg by kinetic energy, and the lowest 15% of the modes are 63% Br and 34% Ba.

## S3, at +2.3 meV/atom

Harmonic phonons, in a supercell of 108 atoms: the mean frequency is 3.41 THz and the highest 8.86 THz.
At the few wave vectors tested for instability, no mode lies below 0.3i THz.
The zero-point energy is 21.2 meV/atom. The vibrational free energy is -58.4 meV/atom at 300 K and -434.3 at 900 K, with entropies of 5.36 and 8.61 k per atom.

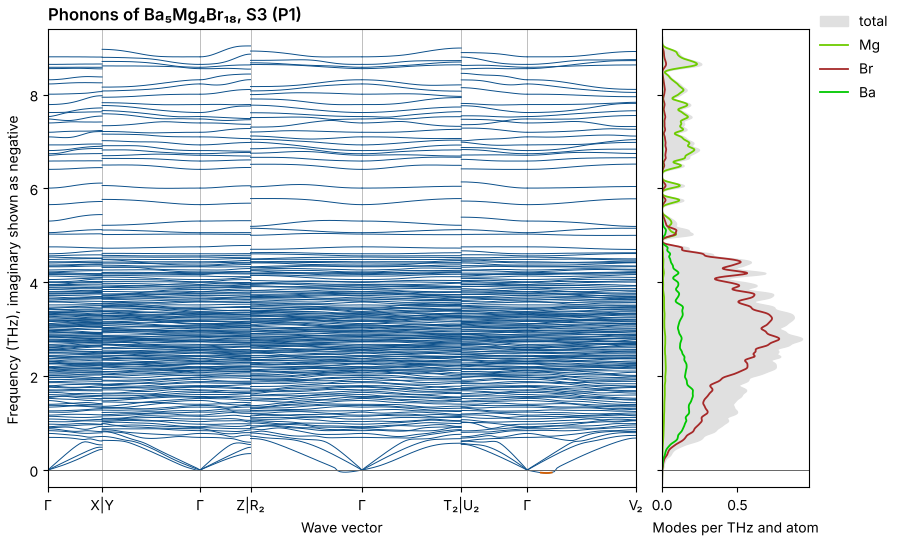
The phonon dispersion of S3, at +2.3 meV/atom, and its density of states by element, from finite displacements in a supercell of 432 atoms in the learned potential, with no splitting of longitudinal and transverse optical modes at Γ. No branch is imaginary by more than 0.1i THz. The top tenth of the frequency range, which ends near 9.0 THz, is 88% Mg by kinetic energy, and the lowest 15% of the modes are 59% Br and 38% Ba.
